# The electronic structure of BaReMo5, state by state

BaReMo5 is treated as an alloy, with no charges. A search with a learned interatomic potential found its low states, of which a few were chosen to stand for the rest. The states were relaxed in DFT (VASP 6.6.1, r²SCAN+rVV10, PAW, a cutoff of 600 eV, no spin-orbit coupling and no U), keeping their symmetry. They were picked by the potential's energies, as the lowest states of the close polymorphs and of some unlike ones, with samples of the orderings, so some low states are left out. The relaxations used a coarser k-mesh than the final energies and bands. A structure is given by its space group, its conventional cell in Å and degrees, and one atom of each site, with its Wyckoff position and fractional coordinates. Wave vectors and meshes refer to the primitive cell that was calculated, which isn't always the one printed. An atom's neighbours are those within 1.2 times the distance of its nearest, with each distance scaled by the two atoms' covalent radii, and any within the sum of those radii.

F1-1, one ordering of polymorph F1, has 42 atoms in the cell that was calculated.
Its relaxation, from the learned potential's structure, with the volume in Å³/atom, the pressure in GPa, the largest force in eV/Å and the energy in meV/atom above the last step's:
21.495 -0.68 0.673 +1.78
21.495 -0.82 0.665 +1.79
21.495 -0.82 0.665 +1.79
21.495 -0.91 0.664 +1.79
21.161 +0.29 0.739 +2.59
21.506 -0.09 0.225 +0.27
21.552 -0.05 0.070 +0.14
21.706 -0.13 0.080 +0.11
21.728 -0.04 0.057 +0.02
21.728 -0.05 0.053 +0.02
21.374 +1.21 0.061 +0.81
21.713 +0.01 0.030 -0.01
21.480 +0.75 0.680 +1.57
21.691 +0.07 0.049 -0.01
21.695 +0.06 0.035 -0.02
21.779 -0.30 0.180 +0.24
21.707 -0.02 0.010 0.00
Relaxed:
P4mm; a 4.424, b 4.424, c 46.574, α 90.0, β 90.0, γ 90.0
Ba 1b 0.500 0.500 0.006
Ba 1b 0.500 0.500 0.145
Ba 1b 0.500 0.500 0.278
Ba 1a 0.000 0.000 0.942
Ba 1a 0.000 0.000 0.075
Ba 1a 0.000 0.000 0.214
Re 1a 0.000 0.000 0.848
Re 1a 0.000 0.000 0.712
Re 1a 0.000 0.000 0.576
Re 1a 0.000 0.000 0.312
Re 1b 0.500 0.500 0.907
Re 1b 0.500 0.500 0.371
Mo 2c 0.500 0.000 0.812
Mo 2c 0.500 0.000 0.880
Mo 2c 0.500 0.000 0.745
Mo 1a 0.000 0.000 0.779
Mo 2c 0.500 0.000 0.610
Mo 1a 0.000 0.000 0.644
Mo 2c 0.500 0.000 0.677
Mo 1a 0.000 0.000 0.509
Mo 2c 0.500 0.000 0.542
Mo 2c 0.500 0.000 0.407
Mo 1a 0.000 0.000 0.442
Mo 2c 0.500 0.000 0.475
Mo 2c 0.000 0.500 0.339
Mo 1a 0.000 0.000 0.375
Mo 1b 0.500 0.500 0.845
Mo 1b 0.500 0.500 0.711
Mo 1b 0.500 0.500 0.778
Mo 1b 0.500 0.500 0.643
Mo 1b 0.500 0.500 0.508
Mo 1b 0.500 0.500 0.576
Mo 1b 0.500 0.500 0.440
Ba has 12 or 16 neighbours at 3.51–4.53 Å (uncounted ones from 4.36); Re has 9 to 14 neighbours at 2.55–3.51 Å; Mo has 8 to 14 neighbours at 2.55–3.62 Å (uncounted ones from 3.13).

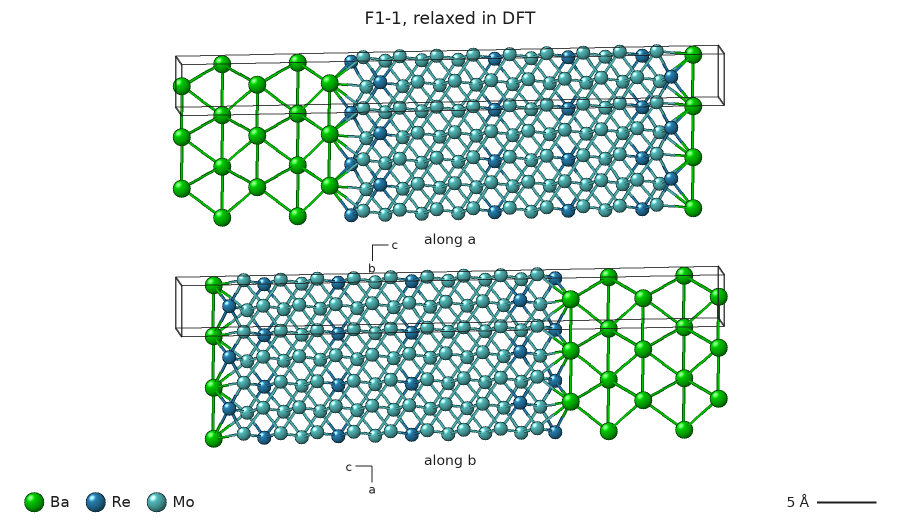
F1-1, relaxed in DFT, seen along a (above) and along b (below), with its conventional cell outlined.

Volume 21.71 Å³/atom. Energy 0.0 meV/atom above DFT's lowest, where the learned potential had 0.0 above its own lowest of these.
On the final k-mesh, 5×5×1, the largest force is 0.008 eV/Å.
It is a metal, with 0.858 states per eV and atom at the Fermi level, whose weight in the atoms' spheres is 70% Mo d, 16% Re d, 6% Ba d and 4% Mo p.
The relaxation and the bands in r²SCAN+rVV10 took 6732 s on 60 CPU cores (AMD EPYC), not counting earlier runs of it.
The bands nearest the Fermi level, in eV from it:
Γ: -0.48 -0.28 -0.28 -0.23 -0.23 -0.17 -0.10 -0.06 0.18 0.24 0.24 0.30 0.40 0.40 0.47 0.70
X: -0.90 -0.90 -0.73 -0.73 0.01 0.01 0.11 0.11 0.29 0.36 0.64 0.64 0.73 0.73 0.80 0.83
M: -0.42 -0.39 -0.39 -0.35 -0.10 -0.06 -0.06 -0.06 0.00 0.00 0.06 0.06 0.17 0.21 0.36 0.36
Z: -0.48 -0.28 -0.28 -0.23 -0.23 -0.17 -0.12 -0.03 0.14 0.24 0.24 0.34 0.40 0.40 0.47 0.62
R: -0.90 -0.90 -0.73 -0.73 0.01 0.01 0.11 0.11 0.29 0.36 0.64 0.64 0.73 0.73 0.80 0.83
A: -0.44 -0.39 -0.39 -0.35 -0.11 -0.09 -0.09 -0.06 0.00 0.00 0.14 0.14 0.17 0.20 0.27 0.27
0.2 of the way from Γ to X: -0.48 -0.46 -0.42 -0.26 -0.20 -0.06 0.00 0.04 0.05 0.09 0.19 0.25 0.28 0.38 0.39 0.53
0.4 of the way from Γ to X: -0.47 -0.38 -0.37 -0.35 -0.30 -0.17 -0.08 -0.06 0.03 0.10 0.13 0.20 0.26 0.27 0.46 0.46
0.6 of the way from Γ to X: -0.55 -0.50 -0.25 -0.24 -0.08 -0.05 0.10 0.12 0.13 0.18 0.24 0.29 0.31 0.44 0.45 0.50
0.8 of the way from Γ to X: -0.89 -0.66 -0.38 -0.29 0.01 0.05 0.06 0.06 0.18 0.28 0.42 0.48 0.61 0.68 0.73 0.74
0.2 of the way from X to M: -0.79 -0.79 -0.67 -0.67 -0.05 -0.04 0.08 0.09 0.29 0.37 0.53 0.53 0.59 0.59 0.73 0.76
0.4 of the way from X to M: -0.60 -0.60 -0.55 -0.55 -0.11 -0.10 0.05 0.10 0.11 0.16 0.24 0.24 0.25 0.29 0.30 0.32
0.6 of the way from X to M: -0.39 -0.32 -0.26 -0.20 -0.20 -0.15 -0.13 -0.11 -0.04 0.00 0.05 0.09 0.09 0.12 0.12 0.14
0.8 of the way from X to M: -0.42 -0.38 -0.25 -0.22 -0.20 -0.13 -0.03 -0.02 0.01 0.02 0.04 0.06 0.07 0.08 0.28 0.30
0.2 of the way from M to Γ: -0.30 -0.28 -0.20 -0.19 -0.14 -0.12 -0.07 -0.04 -0.01 0.01 0.02 0.05 0.08 0.09 0.14 0.17
0.4 of the way from M to Γ: -0.35 -0.35 -0.32 -0.29 -0.19 -0.18 -0.15 -0.09 -0.02 0.00 0.05 0.07 0.15 0.19 0.23 0.28
0.6 of the way from M to Γ: -0.49 -0.43 -0.40 -0.31 -0.14 0.06 0.08 0.10 0.18 0.19 0.22 0.26 0.28 0.38 0.41 0.46
0.8 of the way from M to Γ: -0.43 -0.34 -0.34 -0.31 -0.18 -0.13 -0.09 0.06 0.06 0.10 0.10 0.13 0.22 0.24 0.28 0.48
0.2 of the way from Γ to Z: -0.48 -0.28 -0.28 -0.23 -0.23 -0.17 -0.10 -0.06 0.17 0.24 0.24 0.30 0.40 0.40 0.47 0.69
0.4 of the way from Γ to Z: -0.48 -0.28 -0.28 -0.23 -0.23 -0.17 -0.11 -0.05 0.16 0.24 0.24 0.31 0.40 0.40 0.47 0.66
0.6 of the way from Γ to Z: -0.48 -0.28 -0.28 -0.23 -0.23 -0.17 -0.12 -0.04 0.15 0.24 0.24 0.33 0.40 0.40 0.47 0.64
0.8 of the way from Γ to Z: -0.48 -0.28 -0.28 -0.23 -0.23 -0.17 -0.12 -0.03 0.14 0.24 0.24 0.34 0.40 0.40 0.47 0.63
0.2 of the way from Z to R: -0.48 -0.46 -0.42 -0.26 -0.20 -0.05 0.00 0.01 0.05 0.09 0.24 0.25 0.28 0.34 0.38 0.53
0.4 of the way from Z to R: -0.47 -0.38 -0.37 -0.35 -0.30 -0.17 -0.08 -0.06 0.03 0.10 0.13 0.17 0.27 0.35 0.37 0.48
0.6 of the way from Z to R: -0.50 -0.44 -0.30 -0.23 -0.06 -0.06 0.10 0.12 0.13 0.17 0.24 0.29 0.32 0.44 0.45 0.50
0.8 of the way from Z to R: -0.89 -0.66 -0.38 -0.30 0.01 0.05 0.06 0.06 0.18 0.28 0.41 0.48 0.64 0.65 0.73 0.74
0.2 of the way from R to A: -0.79 -0.79 -0.67 -0.67 -0.05 -0.04 0.08 0.09 0.30 0.37 0.53 0.53 0.59 0.59 0.73 0.75
0.4 of the way from R to A: -0.60 -0.60 -0.55 -0.55 -0.11 -0.10 0.05 0.10 0.11 0.16 0.25 0.25 0.26 0.28 0.28 0.32
0.6 of the way from R to A: -0.36 -0.32 -0.30 -0.28 -0.21 -0.18 -0.10 -0.05 0.00 0.01 0.03 0.06 0.10 0.12 0.12 0.14
0.8 of the way from R to A: -0.39 -0.34 -0.26 -0.23 -0.21 -0.14 -0.05 -0.04 0.01 0.03 0.05 0.07 0.09 0.11 0.27 0.28
0.2 of the way from A to Z: -0.30 -0.28 -0.23 -0.19 -0.14 -0.12 -0.08 -0.07 -0.02 0.00 0.04 0.07 0.09 0.10 0.14 0.17
0.4 of the way from A to Z: -0.36 -0.35 -0.30 -0.29 -0.19 -0.18 -0.14 -0.10 -0.02 0.02 0.04 0.06 0.15 0.19 0.23 0.28
0.6 of the way from A to Z: -0.49 -0.43 -0.40 -0.31 -0.14 0.06 0.08 0.10 0.18 0.19 0.23 0.25 0.28 0.38 0.41 0.47
0.8 of the way from A to Z: -0.43 -0.34 -0.34 -0.31 -0.18 -0.13 -0.09 0.05 0.07 0.10 0.11 0.13 0.20 0.24 0.30 0.48
0.2 of the way from X to R: -0.90 -0.90 -0.73 -0.73 0.01 0.01 0.11 0.11 0.29 0.36 0.64 0.64 0.73 0.73 0.80 0.83
0.4 of the way from X to R: -0.90 -0.90 -0.73 -0.73 0.01 0.01 0.11 0.11 0.29 0.36 0.64 0.64 0.73 0.73 0.80 0.83
0.6 of the way from X to R: -0.90 -0.90 -0.73 -0.73 0.01 0.01 0.11 0.11 0.29 0.36 0.64 0.64 0.73 0.73 0.80 0.83
0.8 of the way from X to R: -0.90 -0.90 -0.73 -0.73 0.01 0.01 0.11 0.11 0.29 0.36 0.64 0.64 0.73 0.73 0.80 0.83
0.2 of the way from M to A: -0.42 -0.39 -0.39 -0.35 -0.10 -0.06 -0.06 -0.06 0.00 0.00 0.07 0.07 0.17 0.21 0.35 0.35
0.4 of the way from M to A: -0.42 -0.39 -0.39 -0.35 -0.11 -0.07 -0.07 -0.06 0.00 0.00 0.09 0.09 0.17 0.21 0.33 0.33
0.6 of the way from M to A: -0.43 -0.39 -0.39 -0.35 -0.11 -0.08 -0.08 -0.06 0.00 0.00 0.11 0.11 0.17 0.21 0.31 0.31
0.8 of the way from M to A: -0.43 -0.39 -0.39 -0.35 -0.11 -0.09 -0.09 -0.06 0.00 0.00 0.13 0.13 0.17 0.20 0.28 0.28
The density of states per eV and atom, smeared by 0.1 eV, against the energy in eV from the Fermi level. An orbital's share counts only what lies in the atoms' spheres. Energies with no states are left out. Columns: total, Mo s, Mo p, Mo d, Ba d, Re d.
-8.0: 0.01 0.00 0.00 0.00 0.00 0.00
-7.8: 0.04 0.01 0.00 0.00 0.00 0.00
-7.6: 0.04 0.01 0.00 0.00 0.00 0.00
-7.4: 0.08 0.01 0.00 0.00 0.00 0.00
-7.2: 0.07 0.01 0.00 0.00 0.00 0.00
-7.0: 0.06 0.01 0.00 0.00 0.00 0.00
-6.8: 0.06 0.01 0.00 0.00 0.00 0.00
-6.6: 0.05 0.01 0.00 0.00 0.00 0.00
-6.4: 0.18 0.02 0.01 0.02 0.00 0.00
-6.2: 0.30 0.02 0.01 0.04 0.00 0.00
-6.0: 0.19 0.01 0.01 0.04 0.00 0.01
-5.8: 0.24 0.02 0.00 0.07 0.00 0.02
-5.6: 0.57 0.03 0.01 0.18 0.00 0.04
-5.4: 0.81 0.06 0.02 0.23 0.00 0.06
-5.2: 0.83 0.05 0.02 0.25 0.00 0.08
-5.0: 0.91 0.05 0.02 0.29 0.00 0.08
-4.8: 1.02 0.04 0.02 0.36 0.00 0.10
-4.6: 0.98 0.03 0.02 0.37 0.00 0.09
-4.4: 1.07 0.04 0.03 0.40 0.00 0.11
-4.2: 0.94 0.03 0.03 0.35 0.00 0.10
-4.0: 0.69 0.01 0.02 0.27 0.00 0.10
-3.8: 1.21 0.01 0.02 0.50 0.00 0.19
-3.6: 1.40 0.01 0.03 0.61 0.00 0.21
-3.4: 1.43 0.00 0.03 0.69 0.00 0.17
-3.2: 1.29 0.00 0.03 0.61 0.00 0.16
-3.0: 0.98 0.00 0.02 0.46 0.00 0.11
-2.8: 1.02 0.00 0.03 0.46 0.00 0.14
-2.6: 0.97 0.01 0.03 0.43 0.00 0.12
-2.4: 1.04 0.01 0.03 0.45 0.00 0.14
-2.2: 1.35 0.01 0.04 0.61 0.00 0.16
-2.0: 1.36 0.01 0.05 0.62 0.00 0.15
-1.8: 1.03 0.01 0.04 0.46 0.00 0.10
-1.6: 0.90 0.01 0.04 0.38 0.00 0.09
-1.4: 0.73 0.01 0.04 0.26 0.00 0.08
-1.2: 0.72 0.01 0.03 0.26 0.00 0.07
-1.0: 0.59 0.00 0.03 0.18 0.01 0.04
-0.8: 0.58 0.00 0.02 0.20 0.01 0.04
-0.6: 0.53 0.00 0.02 0.14 0.02 0.03
-0.4: 0.63 0.00 0.01 0.22 0.02 0.04
-0.2: 0.57 0.00 0.02 0.22 0.01 0.04
0.0: 0.91 0.00 0.02 0.35 0.03 0.08
0.2: 0.98 0.00 0.02 0.38 0.03 0.08
0.4: 1.06 0.00 0.02 0.41 0.04 0.08
0.6: 1.04 0.00 0.02 0.47 0.03 0.09
0.8: 1.22 0.00 0.02 0.54 0.04 0.10
1.0: 1.22 0.00 0.01 0.59 0.04 0.11
1.2: 1.20 0.00 0.01 0.58 0.04 0.12
1.4: 1.33 0.00 0.01 0.68 0.04 0.15
1.6: 1.29 0.00 0.01 0.69 0.03 0.16
1.8: 1.36 0.00 0.01 0.80 0.02 0.18
2.0: 1.33 0.00 0.01 0.83 0.03 0.13
2.2: 1.48 0.00 0.01 0.87 0.05 0.16
2.4: 1.87 0.00 0.01 1.15 0.06 0.19
2.6: 1.77 0.01 0.01 1.12 0.06 0.13
2.8: 1.43 0.01 0.02 0.84 0.06 0.11

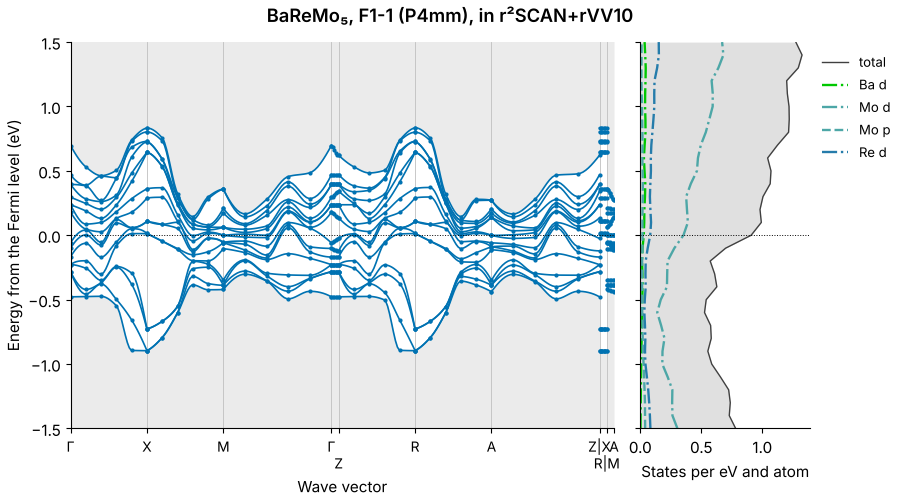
Bands and density of states of F1-1, in its cell of 42 atoms. It is a metal. Dots are calculated levels and lines join them in order of energy; only 16 bands round the Fermi level were kept, and any others lie in the grey areas.

F1-1470, an ordering of polymorph F1, has 42 atoms in the cell that was calculated.
Its relaxation, from the learned potential's structure, with the volume in Å³/atom, the pressure in GPa, the largest force in eV/Å and the energy in meV/atom above the last step's:
21.447 -0.80 2.401 +4.98
21.781 -1.98 2.369 +5.21
21.527 -0.47 1.012 -0.83
21.527 -0.50 1.018 -0.83
21.190 +0.71 0.993 +0.05
21.554 -0.13 0.071 -2.32
21.568 +0.07 0.065 -2.49
21.666 -0.06 0.074 -2.46
21.631 +0.04 0.016 -2.52
21.631 +0.06 0.140 +0.07
21.291 +1.26 0.144 +0.84
21.630 +0.08 0.029 -0.04
21.752 -0.30 0.135 +0.14
21.704 -0.24 0.017 +0.03
21.682 -0.08 0.007 0.00
Relaxed:
Pmm2; a 4.428, b 4.429, c 46.427, α 90.0, β 90.0, γ 90.0
Ba 1c 0.500 0.000 0.010
Ba 1c 0.500 0.000 0.152
Ba 1c 0.500 0.000 0.279
Ba 1b 0.000 0.500 0.942
Ba 1b 0.000 0.500 0.080
Ba 1b 0.000 0.500 0.220
Re 1b 0.000 0.500 0.848
Re 1d 0.500 0.500 0.677
Re 1a 0.000 0.000 0.338
Re 1d 0.500 0.500 0.338
Re 1a 0.000 0.000 0.609
Re 1b 0.000 0.500 0.312
Mo 1d 0.500 0.500 0.812
Mo 1d 0.500 0.500 0.880
Mo 1b 0.000 0.500 0.711
Mo 1d 0.500 0.500 0.744
Mo 1b 0.000 0.500 0.779
Mo 1d 0.500 0.500 0.609
Mo 1b 0.000 0.500 0.643
Mo 1b 0.000 0.500 0.508
Mo 1d 0.500 0.500 0.542
Mo 1b 0.000 0.500 0.576
Mo 1d 0.500 0.500 0.406
Mo 1b 0.000 0.500 0.440
Mo 1d 0.500 0.500 0.474
Mo 1b 0.000 0.500 0.373
Mo 1a 0.000 0.000 0.812
Mo 1c 0.500 0.000 0.845
Mo 1a 0.000 0.000 0.880
Mo 1c 0.500 0.000 0.710
Mo 1a 0.000 0.000 0.744
Mo 1c 0.500 0.000 0.778
Mo 1c 0.500 0.000 0.643
Mo 1a 0.000 0.000 0.677
Mo 1c 0.500 0.000 0.507
Mo 1a 0.000 0.000 0.541
Mo 1c 0.500 0.000 0.575
Mo 1a 0.000 0.000 0.406
Mo 1c 0.500 0.000 0.439
Mo 1a 0.000 0.000 0.474
Mo 1c 0.500 0.000 0.909
Mo 1c 0.500 0.000 0.370
Ba has 12 to 17 neighbours at 3.49–4.56 Å (uncounted ones from 4.25); Re has 8 to 14 neighbours at 2.52–3.52 Å (uncounted ones from 3.13); Mo has 8 to 14 neighbours at 2.61–3.65 Å (uncounted ones from 3.13).

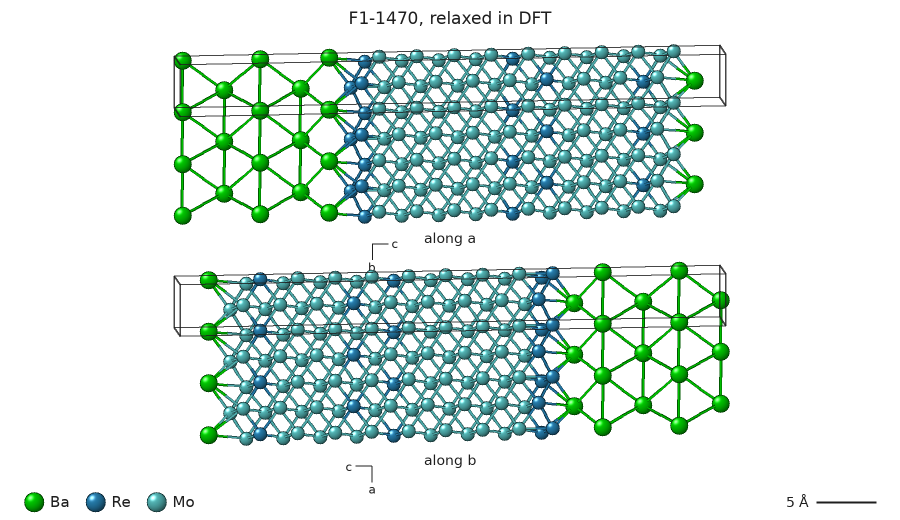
F1-1470, relaxed in DFT, seen along a (above) and along b (below), with its conventional cell outlined.

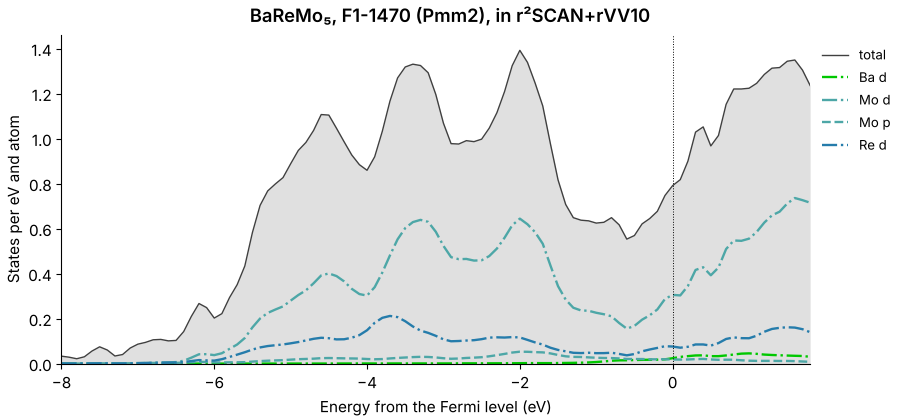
Density of states of F1-1470, smeared by 0.1 eV. It is a metal. No bands along a path were calculated for this cell of 42 atoms.

F1-1826, an ordering of polymorph F1, has 42 atoms in the cell that was calculated.
Its relaxation, from the learned potential's structure, with the volume in Å³/atom, the pressure in GPa, the largest force in eV/Å and the energy in meV/atom above the last step's:
21.447 -0.88 1.111 +2.78
21.447 -0.90 1.143 +2.78
21.447 -0.95 1.135 +2.78
21.118 +0.29 1.125 +3.79
21.465 +0.09 0.199 +0.49
21.597 -0.16 0.134 +0.17
21.675 +0.02 0.067 +0.03
21.832 +0.09 0.057 +0.03
21.944 -0.19 0.031 +0.14
21.850 -0.11 0.018 +0.03
21.837 -0.04 0.010 0.00
The relaxation didn't finish. Its last structure:
Pmm2; a 4.416, b 4.417, c 47.011, α 90.0, β 90.0, γ 90.0
Ba 1a 0.000 0.000 0.006
Ba 1a 0.000 0.000 0.146
Ba 1a 0.000 0.000 0.281
Ba 1d 0.500 0.500 0.940
Ba 1d 0.500 0.500 0.076
Ba 1d 0.500 0.500 0.216
Re 1d 0.500 0.500 0.846
Re 1d 0.500 0.500 0.778
Re 1d 0.500 0.500 0.576
Re 1c 0.500 0.000 0.610
Re 1c 0.500 0.000 0.409
Re 1d 0.500 0.500 0.314
Mo 1b 0.000 0.500 0.810
Mo 1b 0.000 0.500 0.877
Mo 1d 0.500 0.500 0.710
Mo 1b 0.000 0.500 0.744
Mo 1b 0.000 0.500 0.609
Mo 1d 0.500 0.500 0.643
Mo 1b 0.000 0.500 0.676
Mo 1d 0.500 0.500 0.509
Mo 1b 0.000 0.500 0.543
Mo 1b 0.000 0.500 0.409
Mo 1d 0.500 0.500 0.443
Mo 1b 0.000 0.500 0.476
Mo 1c 0.500 0.000 0.341
Mo 1b 0.000 0.500 0.341
Mo 1d 0.500 0.500 0.376
Mo 1c 0.500 0.000 0.810
Mo 1a 0.000 0.000 0.843
Mo 1c 0.500 0.000 0.877
Mo 1a 0.000 0.000 0.710
Mo 1c 0.500 0.000 0.744
Mo 1a 0.000 0.000 0.776
Mo 1a 0.000 0.000 0.643
Mo 1c 0.500 0.000 0.677
Mo 1a 0.000 0.000 0.509
Mo 1c 0.500 0.000 0.543
Mo 1a 0.000 0.000 0.576
Mo 1a 0.000 0.000 0.441
Mo 1c 0.500 0.000 0.476
Mo 1a 0.000 0.000 0.907
Mo 1a 0.000 0.000 0.374
Ba has 12 or 16 neighbours at 3.49–4.56 Å (uncounted ones from 4.37); Re has 9 to 14 neighbours at 2.55–3.50 Å (uncounted ones from 3.21); Mo has 8 to 14 neighbours at 2.55–3.67 Å (uncounted ones from 3.12).

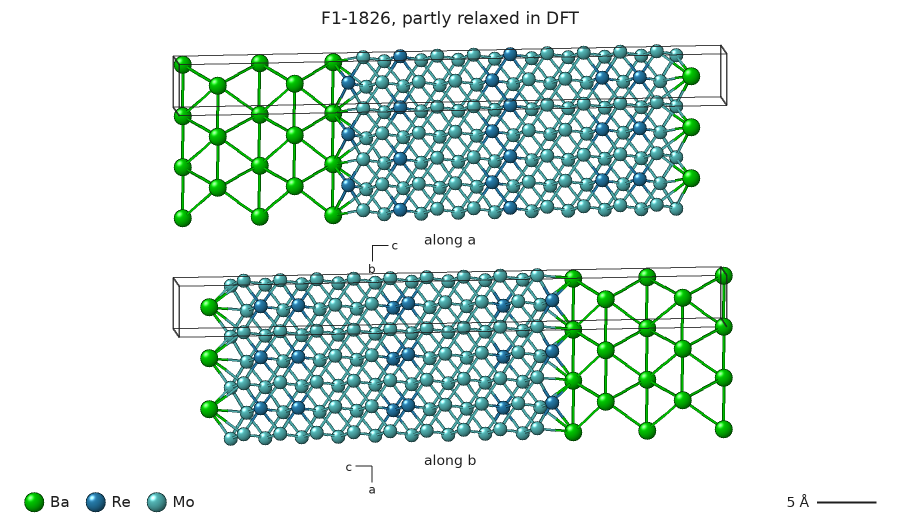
F1-1826, partly relaxed in DFT, seen along a (above) and along b (below), with its conventional cell outlined.

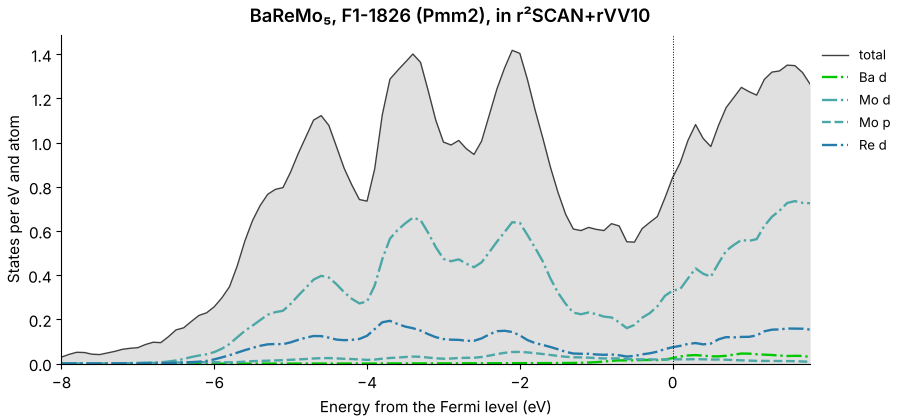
Density of states of F1-1826, smeared by 0.1 eV. It is a metal. No bands along a path were calculated for this cell of 42 atoms.

F1-345, an ordering of polymorph F1, has 42 atoms in the cell that was calculated.
Its relaxation, from the learned potential's structure, with the volume in Å³/atom, the pressure in GPa, the largest force in eV/Å and the energy in meV/atom above the last step's:
21.447 -0.90 1.299 +3.34
21.775 -1.78 1.290 +3.67
21.447 -0.94 1.297 +3.34
21.775 -1.93 1.301 +3.68
21.552 -0.50 0.448 +0.61
21.742 -0.53 0.088 +0.13
21.709 +0.01 0.080 0.00
21.780 +0.12 0.025 -0.01
21.982 +0.22 0.062 +0.25
21.940 -0.07 0.062 +0.10
21.776 -0.45 0.063 +0.05
21.815 -0.17 0.023 0.00
21.956 +0.16 0.053 +0.21
21.844 -0.08 0.023 0.00
The relaxation didn't finish. Its last structure:
Pmm2; a 4.418, b 4.419, c 47.001, α 90.0, β 90.0, γ 90.0
Ba 1a 0.000 0.000 0.994
Ba 1a 0.000 0.000 0.854
Ba 1a 0.000 0.000 0.720
Ba 1d 0.500 0.500 0.060
Ba 1d 0.500 0.500 0.924
Ba 1d 0.500 0.500 0.785
Re 1d 0.500 0.500 0.154
Re 1d 0.500 0.500 0.424
Re 1c 0.500 0.000 0.524
Re 1a 0.000 0.000 0.224
Re 1d 0.500 0.500 0.685
Re 1a 0.000 0.000 0.626
Mo 1c 0.500 0.000 0.189
Mo 1c 0.500 0.000 0.123
Mo 1d 0.500 0.500 0.289
Mo 1c 0.500 0.000 0.256
Mo 1d 0.500 0.500 0.222
Mo 1c 0.500 0.000 0.391
Mo 1d 0.500 0.500 0.356
Mo 1c 0.500 0.000 0.323
Mo 1d 0.500 0.500 0.491
Mo 1c 0.500 0.000 0.457
Mo 1c 0.500 0.000 0.591
Mo 1d 0.500 0.500 0.557
Mo 1b 0.000 0.500 0.659
Mo 1c 0.500 0.000 0.658
Mo 1d 0.500 0.500 0.623
Mo 1b 0.000 0.500 0.189
Mo 1a 0.000 0.000 0.157
Mo 1b 0.000 0.500 0.123
Mo 1a 0.000 0.000 0.290
Mo 1b 0.000 0.500 0.256
Mo 1b 0.000 0.500 0.390
Mo 1a 0.000 0.000 0.357
Mo 1b 0.000 0.500 0.323
Mo 1a 0.000 0.000 0.491
Mo 1b 0.000 0.500 0.457
Mo 1a 0.000 0.000 0.424
Mo 1b 0.000 0.500 0.591
Mo 1a 0.000 0.000 0.559
Mo 1b 0.000 0.500 0.524
Mo 1a 0.000 0.000 0.093
Ba has 12 or 16 neighbours at 3.48–4.55 Å (uncounted ones from 4.39); Re has 9 to 14 neighbours at 2.55–3.52 Å; Mo has 8 to 14 neighbours at 2.55–3.67 Å (uncounted ones from 3.12).

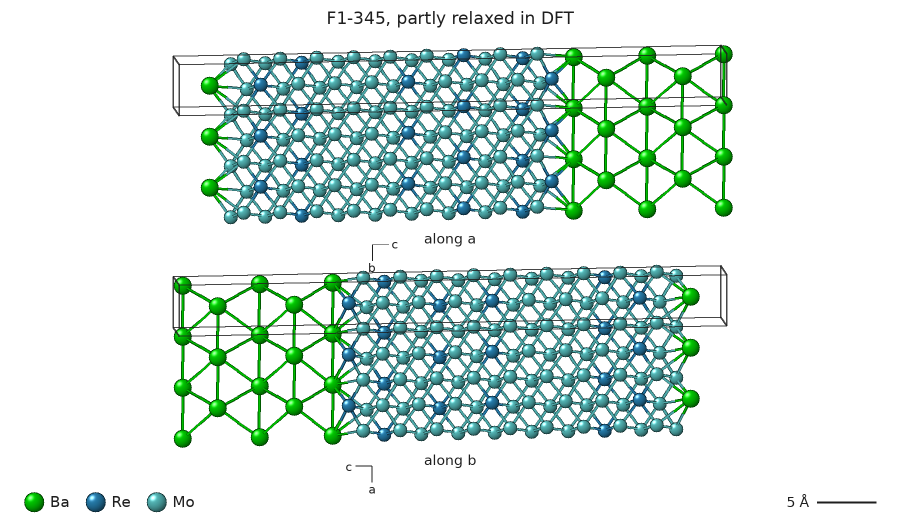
F1-345, partly relaxed in DFT, seen along a (above) and along b (below), with its conventional cell outlined.

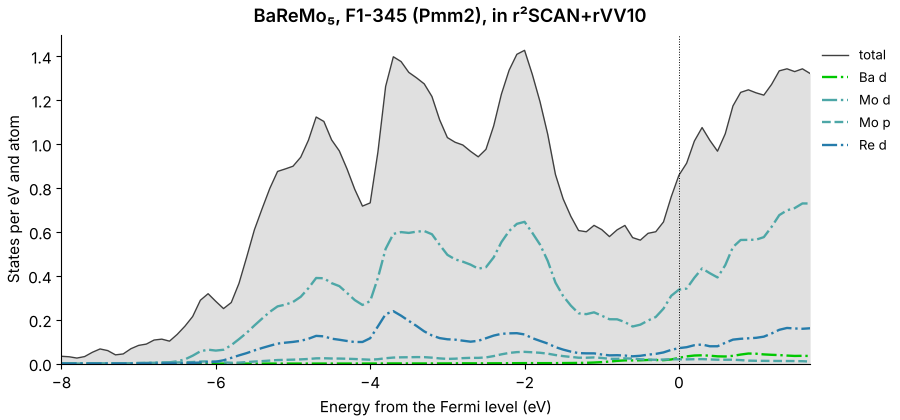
Density of states of F1-345, smeared by 0.1 eV. It is a metal. No bands along a path were calculated for this cell of 42 atoms.

F1-SQS, a special quasirandom structure of polymorph F1, has 42 atoms in the cell that was calculated.
Its relaxation, from the learned potential's structure, with the volume in Å³/atom, the pressure in GPa, the largest force in eV/Å and the energy in meV/atom above the last step's:
21.637 -0.95 0.295 +1.14
21.318 +0.19 0.363 +1.79
21.637 -1.11 0.267 +1.15
21.318 +0.17 0.369 +1.80
21.509 +0.30 0.096 +0.40
21.509 +0.19 0.096 +0.41
21.839 -0.91 0.151 +0.77
21.665 -0.22 0.058 +0.10
21.748 -0.12 0.043 +0.04
21.783 -0.28 0.035 +0.02
21.710 +0.15 0.116 +0.06
21.739 +0.02 0.011 0.00
The relaxation didn't finish. Its last structure:
Pmm2; a 4.417, b 4.419, c 46.781, α 90.0, β 90.0, γ 90.0
Ba 1d 0.500 0.500 0.005
Ba 1d 0.500 0.500 0.144
Ba 1d 0.500 0.500 0.279
Ba 1a 0.000 0.000 0.939
Ba 1a 0.000 0.000 0.074
Ba 1a 0.000 0.000 0.213
Re 1c 0.500 0.000 0.677
Re 1b 0.000 0.500 0.878
Re 1d 0.500 0.500 0.777
Re 1d 0.500 0.500 0.643
Re 1b 0.000 0.500 0.677
Re 1b 0.000 0.500 0.543
Mo 1c 0.500 0.000 0.811
Mo 1a 0.000 0.000 0.847
Mo 1c 0.500 0.000 0.878
Mo 1a 0.000 0.000 0.711
Mo 1c 0.500 0.000 0.744
Mo 1a 0.000 0.000 0.778
Mo 1c 0.500 0.000 0.610
Mo 1a 0.000 0.000 0.644
Mo 1a 0.000 0.000 0.510
Mo 1c 0.500 0.000 0.543
Mo 1a 0.000 0.000 0.577
Mo 1c 0.500 0.000 0.408
Mo 1a 0.000 0.000 0.443
Mo 1c 0.500 0.000 0.476
Mo 1b 0.000 0.500 0.341
Mo 1c 0.500 0.000 0.341
Mo 1a 0.000 0.000 0.376
Mo 1b 0.000 0.500 0.811
Mo 1d 0.500 0.500 0.844
Mo 1d 0.500 0.500 0.710
Mo 1b 0.000 0.500 0.744
Mo 1b 0.000 0.500 0.610
Mo 1d 0.500 0.500 0.509
Mo 1d 0.500 0.500 0.576
Mo 1b 0.000 0.500 0.408
Mo 1d 0.500 0.500 0.441
Mo 1b 0.000 0.500 0.476
Mo 1a 0.000 0.000 0.311
Mo 1d 0.500 0.500 0.907
Mo 1d 0.500 0.500 0.373
Ba has 12 or 16 neighbours at 3.46–4.53 Å (uncounted ones from 4.33); Re has 8 or 14 neighbours at 2.60–3.61 Å (uncounted ones from 3.12); Mo has 8 to 14 neighbours at 2.59–3.64 Å (uncounted ones from 3.12).

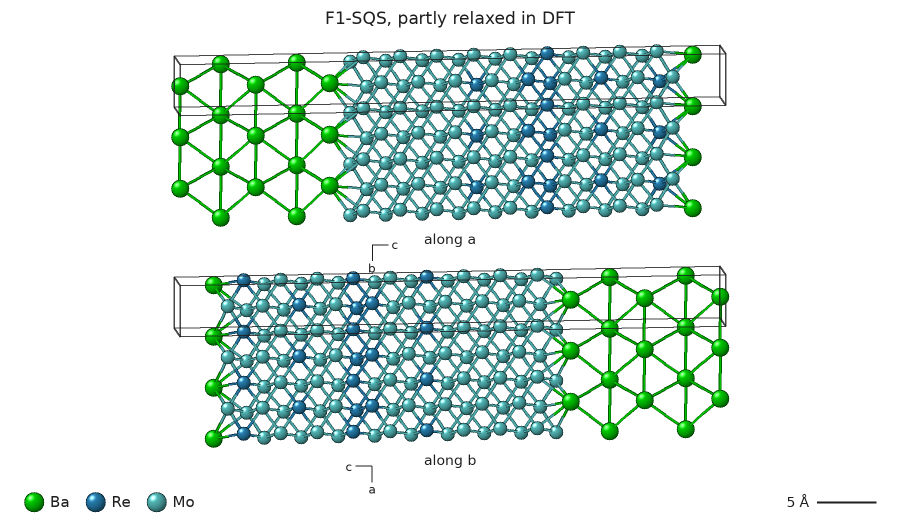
F1-SQS, partly relaxed in DFT, seen along a (above) and along b (below), with its conventional cell outlined.

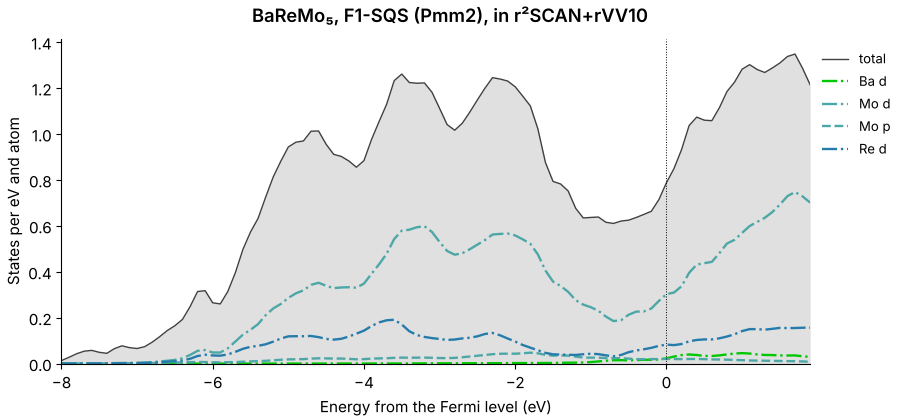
Density of states of F1-SQS, smeared by 0.1 eV. It is a metal. No bands along a path were calculated for this cell of 42 atoms.
